# Absorption with the atoms in motion: K12Mg4Zn3Sn5F36, polymorph S57

The nominal charges in K12Mg4Zn3Sn5F36 are K +1, Mg +2, Zn +2, Sn +2 and F -1.

## Absorption with the atoms in motion, of K12Mg4Zn3Sn5F36 in polymorph S57

Structure: S57 (P1), 60 atoms

Displacing a supercell's atoms lets light drive transitions that the static crystal forbids, by momentum or by symmetry, and it shifts and smears the allowed ones. So the independent-particle spectrum of the main supercell of 120 atoms, from the calculation of the gap against temperature, is compared at rest and as displaced for 300 K. Each is VASP's, in r²SCAN+rVV10 at the held density, on a 3×2×2 mesh of 6 distinct wave vectors, with Gaussians of 0.1 eV. It is used up to 8.07 eV, within which the empty bands cover every transition. The density comes from one wave vector and the mesh need not have the crystal's symmetry, so directions that should be alike can differ a little.

### At rest

The least gap on the mesh is 4.0663 eV. VASP printed these diagonal components:

```
  frequency dependent IMAGINARY DIELECTRIC FUNCTION (independent particle, no local field effects) density-density
     E(ev)      X         Y         Z
    3.000000    0.000000    0.000000    0.000000
    3.100000    0.000000    0.000000    0.000000
    3.200000    0.000000    0.000000    0.000000
    3.300000    0.000000    0.000000    0.000000
    3.400000    0.000000    0.000000    0.000000
    3.500000    0.000000    0.000000    0.000000
    3.600000    0.000000    0.000000    0.000000
    3.700000    0.000000    0.000000    0.000000
    3.800000    0.000005    0.000006    0.000012
    3.900000    0.000737    0.000937    0.001837
    4.000000    0.021087    0.028864    0.044198
    4.100000    0.151468    0.214965    0.252700
    4.200000    0.404006    0.592751    0.754305
    4.300000    0.556883    0.584489    1.196029
    4.400000    0.980627    0.357882    1.567208
    4.500000    1.921184    0.611974    3.271414
    4.600000    2.181214    1.302035    4.487467
    4.700000    1.512455    1.631203    3.306544
    4.800000    0.633530    1.451648    1.592157
    4.900000    0.380117    1.448744    0.811969
    5.000000    0.684795    2.399605    0.721881
    5.100000    0.882793    2.699593    0.798443
    5.200000    0.917879    2.871187    0.814493
    5.300000    0.765623    2.860708    0.755629
    5.400000    0.778814    2.187358    0.867999
    5.500000    0.810601    1.538117    0.796719
    5.600000    1.005948    1.519449    1.266575
    5.700000    1.050505    1.637731    1.145568
    5.800000    1.192198    2.196321    1.007871
    5.900000    1.539535    1.662608    1.490037
    6.000000    1.305167    1.044829    1.438357
    6.100000    1.424017    0.925258    1.077661
    6.200000    1.475432    1.120685    1.058670
    6.300000    1.791169    1.471042    1.006927
    6.400000    1.906782    1.057731    0.908879
    6.500000    1.982414    0.723659    0.855594
    6.600000    1.803731    0.694489    0.810335
    6.700000    1.725387    0.678835    0.937011
    6.800000    1.711006    0.693459    1.089463
    6.900000    1.489025    0.678198    1.114114
    7.000000    1.456191    0.729589    1.092927
    7.100000    1.120625    0.771417    1.006072
    7.200000    1.093662    0.827513    1.007695
    7.300000    1.131975    0.774728    1.013778
    7.400000    1.082398    0.769295    0.984489
    7.500000    1.041151    0.853626    0.916880
    7.600000    0.971655    0.975309    0.992925
    7.700000    0.970110    1.102169    1.099902
    7.800000    0.912999    1.034318    1.065489
    7.900000    0.870806    1.020536    1.055673
    8.000000    0.965469    1.142746    1.047908
```

### At 300 K, pattern 1, forward

The least gap on the mesh is 3.5529 eV. VASP printed these diagonal components:

```
  frequency dependent IMAGINARY DIELECTRIC FUNCTION (independent particle, no local field effects) density-density
     E(ev)      X         Y         Z
    3.000000    0.000000    0.000000    0.000000
    3.100000    0.000000    0.000000    0.000000
    3.200000    0.000000    0.000000    0.000000
    3.300000    0.000034    0.000073    0.000147
    3.400000    0.003261    0.007456    0.012327
    3.500000    0.046050    0.113474    0.152596
    3.600000    0.106223    0.272407    0.309934
    3.700000    0.093801    0.158648    0.256327
    3.800000    0.173151    0.165729    0.485201
    3.900000    0.192747    0.193461    0.481774
    4.000000    0.340250    0.204367    0.691668
    4.100000    0.698391    0.321808    1.407216
    4.200000    0.634945    0.363228    1.292677
    4.300000    0.509617    0.468195    1.005788
    4.400000    0.451737    0.546153    0.870203
    4.500000    0.866978    0.997571    1.762605
    4.600000    1.384049    1.399767    2.608094
    4.700000    1.213016    1.236055    1.995460
    4.800000    1.386393    1.217744    1.812113
    4.900000    1.470835    1.715254    1.865653
    5.000000    1.195655    1.903676    1.424213
    5.100000    1.099562    2.547570    1.169076
    5.200000    0.849508    2.942548    1.148379
    5.300000    0.685401    2.201405    0.899449
    5.400000    0.696347    1.666735    1.031370
    5.500000    0.667673    1.682234    0.900513
    5.600000    0.742707    2.047343    0.639849
    5.700000    0.922310    2.063080    0.768024
    5.800000    0.971258    1.420909    0.888719
    5.900000    1.389493    1.268002    1.174466
    6.000000    1.822968    1.390425    1.221486
    6.100000    1.570699    1.278516    0.892435
    6.200000    1.523405    1.153571    0.925564
    6.300000    1.391575    0.945720    0.931570
    6.400000    1.339081    0.944935    0.877296
    6.500000    1.753190    1.097463    0.951741
    6.600000    2.026052    0.995801    1.091520
    6.700000    1.867613    0.966035    1.189493
    6.800000    1.913539    0.892659    1.304747
    6.900000    1.789943    0.865386    1.265282
    7.000000    1.497010    0.923702    1.079474
    7.100000    1.391778    1.021200    1.144038
    7.200000    1.308897    0.950853    1.187584
    7.300000    1.147967    0.884243    1.199784
    7.400000    0.967198    0.911141    1.159958
    7.500000    0.976310    1.002028    1.150066
    7.600000    0.941884    0.950520    1.107879
    7.700000    0.958969    0.963981    1.114713
    7.800000    1.000021    1.058540    1.121219
    7.900000    0.996113    1.119891    1.101081
    8.000000    1.005036    1.090824    1.144365
```

### At 300 K, pattern 1, reversed

The least gap on the mesh is 3.4511 eV. VASP printed these diagonal components:

```
  frequency dependent IMAGINARY DIELECTRIC FUNCTION (independent particle, no local field effects) density-density
     E(ev)      X         Y         Z
    3.000000    0.000000    0.000000    0.000000
    3.100000    0.000000    0.000000    0.000000
    3.200000    0.000006    0.000007    0.000001
    3.300000    0.000387    0.000485    0.000084
    3.400000    0.004191    0.005387    0.000882
    3.500000    0.008585    0.010601    0.002434
    3.600000    0.019739    0.008693    0.019320
    3.700000    0.078652    0.026263    0.100397
    3.800000    0.178244    0.056881    0.292498
    3.900000    0.293529    0.149299    0.492408
    4.000000    0.226275    0.602669    0.388890
    4.100000    0.461751    1.007281    0.787448
    4.200000    0.981624    0.650851    1.691187
    4.300000    1.212899    0.825226    2.808906
    4.400000    1.278231    0.979912    3.173442
    4.500000    0.906511    0.992883    2.311907
    4.600000    0.962810    1.470376    2.209773
    4.700000    0.911183    1.519173    1.645906
    4.800000    0.856060    1.740377    1.222724
    4.900000    0.700305    1.914936    1.106387
    5.000000    0.595702    1.986378    1.082489
    5.100000    0.673322    1.801698    0.976202
    5.200000    0.886419    1.679058    0.905624
    5.300000    0.991300    2.167412    0.924342
    5.400000    1.045818    2.228041    0.778580
    5.500000    1.210371    1.838758    0.787979
    5.600000    1.149216    1.313332    0.903952
    5.700000    0.944353    1.673398    0.828456
    5.800000    1.092408    1.875447    1.026649
    5.900000    1.569671    1.478715    1.223007
    6.000000    1.882836    1.168793    1.451438
    6.100000    1.757639    1.042340    1.438180
    6.200000    1.871272    1.274354    1.270933
    6.300000    1.820717    1.177290    1.248087
    6.400000    1.814068    1.055562    1.180929
    6.500000    1.941555    0.965609    1.140543
    6.600000    1.603135    0.777707    0.958738
    6.700000    1.448741    0.781946    0.911476
    6.800000    1.448859    0.859295    0.997477
    6.900000    1.299782    0.910363    0.971465
    7.000000    1.322672    0.996804    1.048151
    7.100000    1.274559    1.008702    1.136554
    7.200000    1.037474    0.958731    0.993020
    7.300000    0.928387    0.939932    0.894370
    7.400000    0.902700    0.981116    0.979023
    7.500000    0.924787    1.018908    1.056232
    7.600000    1.012782    1.034441    1.148320
    7.700000    1.052434    1.062586    1.199543
    7.800000    1.105590    1.136636    1.140724
    7.900000    1.097878    1.186705    1.156031
    8.000000    1.083456    1.252420    1.132589
```

### At 300 K, pattern 2, forward

The least gap on the mesh is 3.4616 eV. VASP printed these diagonal components:

```
  frequency dependent IMAGINARY DIELECTRIC FUNCTION (independent particle, no local field effects) density-density
     E(ev)      X         Y         Z
    3.000000    0.000000    0.000000    0.000000
    3.100000    0.000000    0.000000    0.000000
    3.200000    0.000004    0.000007    0.000007
    3.300000    0.000363    0.000654    0.000540
    3.400000    0.004232    0.008516    0.006282
    3.500000    0.008497    0.022369    0.013773
    3.600000    0.016901    0.074705    0.038751
    3.700000    0.040804    0.122961    0.076152
    3.800000    0.160116    0.138238    0.231431
    3.900000    0.306523    0.176673    0.470905
    4.000000    0.463904    0.125473    0.791371
    4.100000    0.432136    0.200075    0.739656
    4.200000    0.730903    0.615384    1.272242
    4.300000    0.860797    0.704630    1.585611
    4.400000    0.784697    0.921964    1.771766
    4.500000    0.962298    0.992718    2.032094
    4.600000    1.305307    1.090974    2.350076
    4.700000    1.167921    1.149944    2.231176
    4.800000    0.828727    1.800506    1.728970
    4.900000    0.815140    1.983003    1.131907
    5.000000    0.704835    1.408803    0.795810
    5.100000    0.870631    1.646730    0.857701
    5.200000    1.003561    2.041417    0.940459
    5.300000    0.977486    2.113414    0.992981
    5.400000    0.956250    2.286274    0.867786
    5.500000    0.778398    1.875168    0.806348
    5.600000    0.882087    1.768866    1.050415
    5.700000    1.102220    1.650657    1.411451
    5.800000    1.072601    1.466793    1.385188
    5.900000    1.245363    1.142362    1.193666
    6.000000    1.404934    1.022810    1.132946
    6.100000    1.743903    1.324286    1.250828
    6.200000    1.853334    1.334281    1.293358
    6.300000    2.088188    1.292361    1.204519
    6.400000    2.092008    1.158182    1.064043
    6.500000    1.872705    0.975220    1.132746
    6.600000    1.522589    0.845503    1.217567
    6.700000    1.226117    0.823092    1.216302
    6.800000    1.326487    0.901836    1.079863
    6.900000    1.365724    0.812023    0.897129
    7.000000    1.308867    0.869387    0.910111
    7.100000    1.175613    0.983044    1.072202
    7.200000    1.177548    0.996189    1.104753
    7.300000    1.108112    0.934982    0.940838
    7.400000    1.170264    0.902441    0.969102
    7.500000    1.178538    1.043544    1.061872
    7.600000    1.061796    1.201411    1.052956
    7.700000    0.991312    1.116780    1.052404
    7.800000    0.974746    1.023818    1.026160
    7.900000    0.947391    1.037049    0.979012
    8.000000    0.972446    1.124909    1.036499
```

### At 300 K, pattern 2, reversed

The least gap on the mesh is 3.4223 eV. VASP printed these diagonal components:

```
  frequency dependent IMAGINARY DIELECTRIC FUNCTION (independent particle, no local field effects) density-density
     E(ev)      X         Y         Z
    3.000000    0.000000    0.000000    0.000000
    3.100000    0.000000    0.000001    0.000000
    3.200000    0.000029    0.000153    0.000027
    3.300000    0.001256    0.005937    0.001013
    3.400000    0.010524    0.036000    0.005995
    3.500000    0.047848    0.074322    0.011937
    3.600000    0.104509    0.129130    0.019331
    3.700000    0.075180    0.117187    0.028979
    3.800000    0.137771    0.424295    0.141058
    3.900000    0.246564    0.955843    0.385983
    4.000000    0.469786    0.737655    0.814300
    4.100000    0.915566    0.475769    1.615360
    4.200000    0.759630    0.601908    1.603839
    4.300000    0.712724    0.750142    1.729042
    4.400000    1.104527    0.847919    2.350438
    4.500000    1.369232    1.034674    2.605105
    4.600000    0.997830    0.857490    1.965787
    4.700000    0.766694    0.914547    1.640575
    4.800000    0.731778    1.405813    1.253195
    4.900000    0.825987    2.145016    1.090329
    5.000000    0.846246    2.652646    0.839448
    5.100000    0.883128    2.521165    0.680071
    5.200000    0.813712    2.323457    0.828193
    5.300000    0.802980    2.218067    0.843111
    5.400000    0.695393    1.823552    0.768402
    5.500000    0.769948    2.289835    1.006429
    5.600000    1.071016    2.200911    1.164982
    5.700000    1.338694    1.885854    1.067373
    5.800000    1.403666    1.537609    0.979554
    5.900000    1.383930    1.289338    1.074686
    6.000000    1.560606    1.100129    1.348354
    6.100000    1.669493    0.983275    1.120768
    6.200000    1.576284    0.927712    0.846245
    6.300000    1.434239    0.938378    1.024399
    6.400000    1.664746    0.908451    1.194026
    6.500000    1.805603    0.933851    1.245562
    6.600000    1.530218    0.856025    1.079822
    6.700000    1.588286    0.769859    1.014920
    6.800000    1.633336    0.698047    0.943258
    6.900000    1.477071    0.762200    1.112729
    7.000000    1.318568    0.792198    1.286157
    7.100000    1.283943    0.806303    1.170051
    7.200000    1.115779    0.812700    0.999658
    7.300000    1.055692    0.849537    1.002563
    7.400000    1.074453    0.829292    0.995607
    7.500000    1.149462    0.819881    0.938047
    7.600000    1.243228    0.915607    1.002716
    7.700000    1.070351    0.982161    1.166389
    7.800000    0.887009    1.052405    1.335856
    7.900000    0.818457    1.167424    1.235383
    8.000000    0.832054    1.213134    1.140892
```

### The onset and the weight

VASP's data file has the same curves more finely. Averaged over the three directions, over steps of 0.02 eV, and over each pair of arrangements, they are:

```
E (eV), at rest, pattern 1, pattern 2
3.22 0.0000 0.0000 0.0001
3.24 0.0000 0.0000 0.0002
3.26 0.0000 0.0000 0.0005
3.28 0.0000 0.0001 0.0009
3.30 0.0000 0.0002 0.0017
3.32 0.0000 0.0004 0.0028
3.34 0.0000 0.0009 0.0044
3.36 0.0000 0.0017 0.0065
3.38 0.0000 0.0031 0.0091
3.40 0.0000 0.0057 0.0119
3.42 0.0000 0.0100 0.0150
3.44 0.0000 0.0166 0.0181
3.46 0.0000 0.0264 0.0215
3.48 0.0000 0.0395 0.0253
3.50 0.0000 0.0558 0.0298
3.52 0.0000 0.0738 0.0355
3.54 0.0000 0.0916 0.0422
3.56 0.0000 0.1068 0.0497
3.58 0.0000 0.1174 0.0572
3.60 0.0000 0.1224 0.0638
3.62 0.0000 0.1223 0.0687
3.64 0.0000 0.1191 0.0715
3.66 0.0000 0.1156 0.0728
3.68 0.0000 0.1149 0.0739
3.70 0.0000 0.1194 0.0772
3.72 0.0000 0.1305 0.0855
3.74 0.0000 0.1482 0.1014
3.76 0.0000 0.1713 0.1269
3.78 0.0000 0.1978 0.1621
3.80 0.0000 0.2252 0.2058
3.82 0.0000 0.2504 0.2547
3.84 0.0001 0.2712 0.3044
3.86 0.0002 0.2862 0.3507
3.88 0.0005 0.2954 0.3906
3.90 0.0012 0.3005 0.4234
3.92 0.0027 0.3051 0.4507
3.94 0.0055 0.3140 0.4760
3.96 0.0105 0.3320 0.5026
3.98 0.0188 0.3633 0.5329
4.00 0.0318 0.4100 0.5672
4.02 0.0507 0.4718 0.6039
4.04 0.0768 0.5457 0.6401
4.06 0.1111 0.6262 0.6735
4.08 0.1543 0.7066 0.7030
4.10 0.2070 0.7798 0.7298
4.12 0.2694 0.8400 0.7572
4.14 0.3411 0.8838 0.7895
4.16 0.4200 0.9112 0.8298
4.18 0.5026 0.9262 0.8781
4.20 0.5832 0.9360 0.9304
4.22 0.6552 0.9496 0.9797
4.24 0.7127 0.9750 1.0184
4.26 0.7518 1.0168 1.0422
4.28 0.7724 1.0736 1.0528
4.30 0.7787 1.1382 1.0575
4.32 0.7792 1.1985 1.0677
4.34 0.7858 1.2416 1.0942
4.36 0.8121 1.2582 1.1433
4.38 0.8710 1.2471 1.2138
4.40 0.9714 1.2164 1.2968
4.42 1.1154 1.1821 1.3788
4.44 1.2973 1.1632 1.4458
4.46 1.5045 1.1750 1.4883
4.48 1.7215 1.2245 1.5041
4.50 1.9339 1.3077 1.4986
4.52 2.1313 1.4106 1.4816
4.54 2.3077 1.5142 1.4626
4.56 2.4583 1.5996 1.4477
4.58 2.5769 1.6535 1.4372
4.60 2.6535 1.6703 1.4277
4.62 2.6761 1.6524 1.4144
4.64 2.6346 1.6079 1.3944
4.66 2.5260 1.5473 1.3682
4.68 2.3580 1.4816 1.3392
4.70 2.1490 1.4210 1.3122
4.72 1.9238 1.3737 1.2915
4.74 1.7067 1.3452 1.2793
4.76 1.5151 1.3377 1.2763
4.78 1.3560 1.3488 1.2811
4.80 1.2272 1.3729 1.2917
4.82 1.1215 1.4023 1.3056
4.84 1.0323 1.4296 1.3198
4.86 0.9587 1.4499 1.3310
4.88 0.9058 1.4606 1.3357
4.90 0.8827 1.4617 1.3312
4.92 0.8978 1.4536 1.3163
4.94 0.9536 1.4376 1.2920
4.96 1.0441 1.4153 1.2622
4.98 1.1552 1.3896 1.2324
5.00 1.2676 1.3651 1.2086
5.02 1.3629 1.3467 1.1955
5.04 1.4283 1.3386 1.1948
5.06 1.4610 1.3425 1.2051
5.08 1.4674 1.3571 1.2227
5.10 1.4603 1.3779 1.2432
5.12 1.4540 1.3991 1.2630
5.14 1.4585 1.4149 1.2808
5.16 1.4770 1.4211 1.2966
5.18 1.5051 1.4162 1.3113
5.20 1.5339 1.4015 1.3250
5.22 1.5529 1.3808 1.3368
5.24 1.5547 1.3586 1.3444
5.26 1.5370 1.3387 1.3455
5.28 1.5032 1.3233 1.3387
5.30 1.4606 1.3116 1.3243
5.32 1.4175 1.3016 1.3044
5.34 1.3790 1.2903 1.2824
5.36 1.3457 1.2761 1.2616
5.38 1.3139 1.2592 1.2447
5.40 1.2775 1.2412 1.2333
5.42 1.2323 1.2246 1.2277
5.44 1.1789 1.2109 1.2275
5.46 1.1235 1.2002 1.2323
5.48 1.0767 1.1909 1.2415
5.50 1.0503 1.1811 1.2546
5.52 1.0526 1.1695 1.2710
5.54 1.0848 1.1564 1.2902
5.56 1.1400 1.1440 1.3116
5.58 1.2047 1.1354 1.3340
5.60 1.2627 1.1332 1.3563
5.62 1.3014 1.1388 1.3767
5.64 1.3154 1.1511 1.3937
5.66 1.3085 1.1678 1.4056
5.68 1.2917 1.1851 1.4109
5.70 1.2789 1.1996 1.4089
5.72 1.2816 1.2091 1.3992
5.74 1.3053 1.2130 1.3825
5.76 1.3488 1.2128 1.3602
5.78 1.4051 1.2115 1.3344
5.80 1.4651 1.2130 1.3077
5.82 1.5194 1.2209 1.2822
5.84 1.5604 1.2384 1.2598
5.86 1.5829 1.2667 1.2419
5.88 1.5840 1.3051 1.2291
5.90 1.5627 1.3507 1.2219
5.92 1.5206 1.3985 1.2205
5.94 1.4619 1.4420 1.2246
5.96 1.3938 1.4747 1.2335
5.98 1.3249 1.4910 1.2462
6.00 1.2637 1.4885 1.2618
6.02 1.2156 1.4683 1.2793
6.04 1.1825 1.4352 1.2982
6.06 1.1619 1.3963 1.3174
6.08 1.1498 1.3594 1.3350
6.10 1.1425 1.3307 1.3483
6.12 1.1392 1.3142 1.3543
6.14 1.1419 1.3100 1.3511
6.16 1.1543 1.3158 1.3393
6.18 1.1797 1.3265 1.3224
6.20 1.2190 1.3361 1.3056
6.22 1.2692 1.3391 1.2944
6.24 1.3234 1.3317 1.2925
6.26 1.3726 1.3130 1.3001
6.28 1.4074 1.2850 1.3142
6.30 1.4217 1.2526 1.3302
6.32 1.4144 1.2219 1.3434
6.34 1.3898 1.1987 1.3511
6.36 1.3559 1.1871 1.3529
6.38 1.3212 1.1888 1.3507
6.40 1.2916 1.2025 1.3470
6.42 1.2687 1.2249 1.3440
6.44 1.2501 1.2512 1.3425
6.46 1.2320 1.2766 1.3410
6.48 1.2111 1.2964 1.3370
6.50 1.1872 1.3077 1.3271
6.52 1.1623 1.3090 1.3089
6.54 1.1399 1.3006 1.2818
6.56 1.1224 1.2847 1.2479
6.58 1.1105 1.2641 1.2109
6.60 1.1030 1.2423 1.1757
6.62 1.0985 1.2221 1.1464
6.64 1.0962 1.2060 1.1255
6.66 1.0970 1.1956 1.1131
6.68 1.1026 1.1918 1.1076
6.70 1.1141 1.1945 1.1065
6.72 1.1304 1.2025 1.1075
6.74 1.1484 1.2135 1.1083
6.76 1.1630 1.2243 1.1072
6.78 1.1691 1.2324 1.1035
6.80 1.1640 1.2357 1.0970
6.82 1.1483 1.2335 1.0889
6.84 1.1271 1.2261 1.0807
6.86 1.1072 1.2144 1.0744
6.88 1.0953 1.1998 1.0712
6.90 1.0944 1.1837 1.0713
6.92 1.1022 1.1682 1.0737
6.94 1.1125 1.1550 1.0768
6.96 1.1174 1.1462 1.0793
6.98 1.1112 1.1428 1.0805
7.00 1.0923 1.1449 1.0809
7.02 1.0637 1.1511 1.0810
7.04 1.0316 1.1588 1.0816
7.06 1.0020 1.1649 1.0824
7.08 0.9798 1.1668 1.0829
7.10 0.9666 1.1624 1.0817
7.12 0.9618 1.1515 1.0779
7.14 0.9630 1.1350 1.0709
7.16 0.9674 1.1149 1.0608
7.18 0.9723 1.0936 1.0483
7.20 0.9762 1.0729 1.0344
7.22 0.9781 1.0540 1.0204
7.24 0.9781 1.0374 1.0074
7.26 0.9770 1.0229 0.9964
7.28 0.9753 1.0102 0.9878
7.30 0.9735 0.9992 0.9821
7.32 0.9712 0.9903 0.9792
7.34 0.9676 0.9839 0.9790
7.36 0.9622 0.9805 0.9810
7.38 0.9545 0.9805 0.9849
7.40 0.9454 0.9837 0.9903
7.42 0.9368 0.9896 0.9966
7.44 0.9307 0.9974 1.0039
7.46 0.9288 1.0060 1.0121
7.48 0.9313 1.0142 1.0214
7.50 0.9373 1.0213 1.0320
7.52 0.9450 1.0264 1.0434
7.54 0.9530 1.0295 1.0551
7.56 0.9607 1.0310 1.0658
7.58 0.9693 1.0317 1.0743
7.60 0.9802 1.0327 1.0794
7.62 0.9945 1.0349 1.0807
7.64 1.0119 1.0387 1.0786
7.66 1.0304 1.0442 1.0742
7.68 1.0465 1.0510 1.0687
7.70 1.0569 1.0587 1.0633
7.72 1.0589 1.0668 1.0590
7.74 1.0522 1.0748 1.0559
7.76 1.0387 1.0822 1.0539
7.78 1.0215 1.0886 1.0521
7.80 1.0045 1.0937 1.0499
7.82 0.9905 1.0976 1.0468
7.84 0.9813 1.1006 1.0425
7.86 0.9771 1.1033 1.0378
7.88 0.9777 1.1063 1.0335
7.90 0.9826 1.1096 1.0309
7.92 0.9914 1.1132 1.0310
7.94 1.0037 1.1163 1.0339
7.96 1.0188 1.1183 1.0394
7.98 1.0355 1.1189 1.0463
8.00 1.0519 1.1181 1.0532
8.02 1.0661 1.1160 1.0592
8.04 1.0769 1.1132 1.0634
```

Each is summed from zero, a row standing for 0.01 eV on either side, and the table gives the photon energy by which the area reaches each value. Areas are used since the mesh leaves spikes in the curve itself.

| Area under ε₂ from zero (eV) | Reached at rest by (eV) | At 300 K, pattern 1 (eV) | At 300 K, pattern 2 (eV) | Shift (meV) |
| --- | --- | --- | --- | --- |
| 0.01 | 4.093 | 3.581 | 3.640 | −482 ± 30 |
| 0.03 | 4.160 | 3.744 | 3.815 | −381 ± 35 |
| 0.1 | 4.272 | 3.997 | 3.985 | −281 ± 6 |
| 0.3 | 4.475 | 4.254 | 4.246 | −225 ± 4 |
| 1 | 4.803 | 4.772 | 4.779 | −27 ± 3 |
| 3 | 6.344 | 6.291 | 6.321 | −38 ± 15 |

The area in each window, in eV, shows how the motion changes the absorption there.

| Window (eV) | At rest | At 300 K |
| --- | --- | --- |
| 3.0 to 3.5 | 0.0000 | 0.0027 ± 0.0001 |
| 3.5 to 4.0 | 0.0011 | 0.1021 ± 0.0035 |
| 4.0 to 4.5 | 0.3446 | 0.4990 ± 0.0081 |
| 4.5 to 5.0 | 0.8551 | 0.7016 ± 0.0299 |
| 5.0 to 5.5 | 0.6944 | 0.6471 ± 0.0128 |
| 5.5 to 6.0 | 0.6743 | 0.6392 ± 0.0160 |
| 6.0 to 6.5 | 0.6288 | 0.6575 ± 0.0063 |
| 6.5 to 7.0 | 0.5615 | 0.5866 ± 0.0217 |
| 7.0 to 7.5 | 0.4862 | 0.5221 ± 0.0080 |
| 7.5 to 8.0 | 0.5015 | 0.5318 ± 0.0050 |

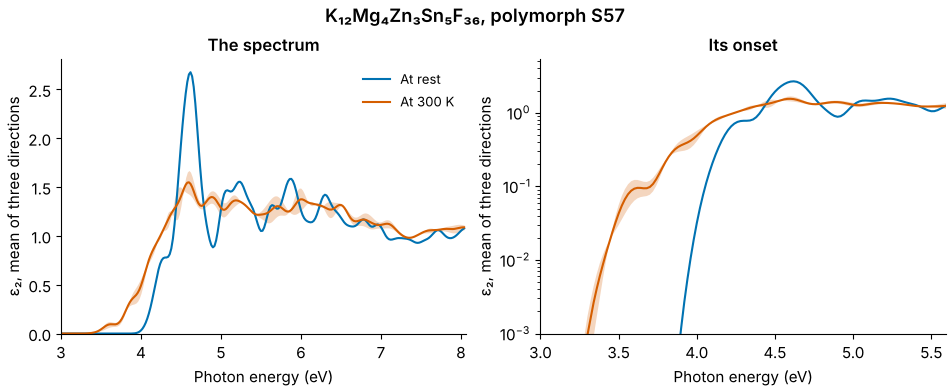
The imaginary part of the permittivity in a supercell of 120 atoms, at rest and displaced as at 300 K, on a linear and a logarithmic scale. The shading spans the two pairs of arrangements. Both curves have the same Gaussian smearing of 0.1 eV.

### Limits

The mesh's least gap at rest is 4.07 eV, against 4.04 eV at the wave vectors where the gap's shift is followed. A mesh this coarse can leave false peaks in either curve, and no finer one was tried.

The smallest areas can follow the smearing's tail and each arrangement's outermost levels, whose least gaps on the mesh are 3.55, 3.45, 3.46 and 3.42 eV. Those depend on the supercell's size, so these shifts aren't the gap's.

Electrons and holes don't interact, the gap is that of r²SCAN+rVV10, and spin–orbit coupling, thermal expansion and polar waves longer than the supercell are left out.

The bars are half the difference between two pairs of arrangements, and at least one in the last digit. They cover sampling alone, and two pairs can agree by chance.

The displacements are those of PET-MAD's harmonic phonons, and DFT's restoring work on them is 1.10 times the harmonic one.

### Wall time and hardware

VASP, r²SCAN+rVV10, self-consistent density and optical spectrum of a supercell of 120 atoms: a median of 88 min of wall time each (68 to 123 over 5 runs, to the nearest minute), on 60 virtual x86-64 CPUs of shared hosts, with one rank on each or on every other one
